# Infrared spectrum and reflectivity: Rb3Cu2SeBr3, polymorph S1

The nominal charges in Rb3Cu2SeBr3 are Rb +1, Cu +1, Se -2 and Br -1.

## The lines

A vibration absorbs infrared light if it moves charge. Its dipole p is the sum over the atoms of the Born charge times the mass-weighted eigenvector over the root of the mass. The modes are from r²SCAN+rVV10 and the Born charges from r²SCAN, both in our DFT code. A line's strength, averaged over directions, is 974.88 |p|² in km/mol of cells, with p in e/√amu. For the strongest, at 98 cm⁻¹ (A), that is 974.88 × 0.24697 = 240.8 km/mol, or 60.2 for each of the cell's 4 formula units.

| cm⁻¹ | µm | Symmetry | Strength (km/mol per formula unit) | Share of all (%) | Share along x, y, z (%) | Kinetic energy and motion |
| --- | --- | --- | --- | --- | --- | --- |
| 9.3 | 1078.2 | A (∥ b) | 0.0021 | 0.0 | 0 100 0 | Rb 32%, Br 30%, Cu 24% |
| 12.1 | 829.0 | B (⊥ b) | 0.0270 | 0.0 | 75 0 25 | Rb 51%, Br 47% |
| 15.0 | 666.0 | B (⊥ b) | 0.0549 | 0.0 | 80 0 20 | Cu 40%, Se 22%, Rb 20% |
| 15.4 | 650.0 | A (∥ b) | 0.0004 | 0.0 | 0 100 0 | Rb 54%, Br 39% |
| 20.1 | 497.6 | A (∥ b) | 0.0226 | 0.0 | 0 100 0 | Br 43%, Rb 42% |
| 22.7 | 439.9 | B (⊥ b) | 0.170 | 0.0 | 82 0 18 | Rb 54%, Br 45% |
| 23.3 | 429.3 | B (⊥ b) | 0.0104 | 0.0 | 4 0 96 | Rb 33%, Br 32%, Cu 22% |
| 25.4 | 394.5 | A (∥ b) | 0.0085 | 0.0 | 0 100 0 | Rb 49%, Br 47% |
| 28.6 | 350.1 | B (⊥ b) | 0.190 | 0.0 | 74 0 26 | Rb 56%, Br 39% |
| 29.2 | 342.9 | A (∥ b) | 0.0210 | 0.0 | 0 100 0 | Rb 50%, Br 47% |
| 30.9 | 323.4 | B (⊥ b) | 0.0032 | 0.0 | 60 0 40 | Br 51%, Rb 43% |
| 31.4 | 318.9 | A (∥ b) | 0.0005 | 0.0 | 0 100 0 | Rb 48%, Br 46% |
| 35.3 | 283.1 | B (⊥ b) | 0.147 | 0.0 | 97 0 3 | Rb 43%, Br 42% |
| 35.5 | 281.5 | A (∥ b) | 0.0009 | 0.0 | 0 100 0 | Rb 51%, Br 48% |
| 35.7 | 280.1 | A (∥ b) | 0.0216 | 0.0 | 0 100 0 | Rb 51%, Br 45% |
| 39.9 | 250.7 | A (∥ b) | 0.111 | 0.0 | 0 100 0 | Br 47%, Rb 44% |
| 42.5 | 235.3 | B (⊥ b) | 1.29 | 0.3 | 100 0 0 | Cu 28%, Rb 27%, Br 26% |
| 42.5 | 235.2 | A (∥ b) | 0.255 | 0.1 | 0 100 0 | Rb 36%, Br 35%, Cu 20% |
| 43.2 | 231.5 | B (⊥ b) | 0.0871 | 0.0 | 7 0 93 | Rb 54%, Br 43% |
| 45.5 | 219.8 | B (⊥ b) | 0.0314 | 0.0 | 5 0 95 | Br 49%, Rb 48% |
| 45.9 | 218.0 | A (∥ b) | 0.447 | 0.1 | 0 100 0 | Rb 37%, Br 37% |
| 48.7 | 205.4 | B (⊥ b) | 1.72 | 0.4 | 98 0 2 | Br 40%, Rb 37%, Cu 18% |
| 49.6 | 201.6 | B (⊥ b) | 1.32 | 0.3 | 98 0 2 | Rb 41%, Br 40%, Cu 16% |
| 51.1 | 195.9 | A (∥ b) | 0.411 | 0.1 | 0 100 0 | Rb 44%, Br 35% |
| 51.8 | 193.1 | B (⊥ b) | 0.0314 | 0.0 | 0 0 100 | Rb 51%, Br 43% |
| 52.9 | 189.2 | B (⊥ b) | 2.20 | 0.5 | 99 0 1 | Rb 45%, Br 40% |
| 54.2 | 184.4 | A (∥ b) | 0.0007 | 0.0 | 0 100 0 | Rb 50%, Br 48% |
| 54.8 | 182.4 | A (∥ b) | 0.392 | 0.1 | 0 100 0 | Cu 38%, Rb 25%, Br 24% |
| 56.4 | 177.2 | B (⊥ b) | 0.0594 | 0.0 | 100 0 0 | Br 52%, Rb 47% |
| 56.8 | 176.0 | A (∥ b) | 0.0274 | 0.0 | 0 100 0 | Br 32%, Cu 32%, Rb 32% |
| 57.9 | 172.7 | A (∥ b) | 0.0815 | 0.0 | 0 100 0 | Rb 57%, Br 34% |
| 60.5 | 165.2 | A (∥ b) | 0.0606 | 0.0 | 0 100 0 | Rb 49%, Br 44% |
| 60.8 | 164.5 | B (⊥ b) | 2.09 | 0.5 | 84 0 16 | Rb 40%, Br 23%, Cu 20% |
| 61.7 | 162.2 | A (∥ b) | 0.0765 | 0.0 | 0 100 0 | Rb 57%, Br 30% |
| 66.4 | 150.7 | B (⊥ b) | 0.0099 | 0.0 | 1 0 99 | Rb 51%, Se 22%, Cu 18% |
| 69.2 | 144.6 | B (⊥ b) | 0.322 | 0.1 | 44 0 56 | Br 52%, Rb 43% |
| 69.8 | 143.3 | A (∥ b) | 0.0032 | 0.0 | 0 100 0 | Cu 62%, Rb 20% |
| 72.5 | 138.0 | B (⊥ b) | 1.46 | 0.4 | 57 0 43 | Br 77%, Rb 17% |
| 73.5 | 136.0 | B (⊥ b) | 2.10 | 0.5 | 90 0 10 | Rb 49%, Br 46% |
| 73.8 | 135.5 | A (∥ b) | 0.0265 | 0.0 | 0 100 0 | Br 80% |
| 77.3 | 129.3 | A (∥ b) | 0.0845 | 0.0 | 0 100 0 | Rb 40%, Br 33%, Cu 25% |
| 78.4 | 127.6 | B (⊥ b) | 2.62 | 0.6 | 20 0 80 | Cu 69%, Se 16% |
| 78.9 | 126.7 | A (∥ b) | 0.0642 | 0.0 | 0 100 0 | Br 55%, Rb 37% |
| 79.7 | 125.4 | B (⊥ b) | 0.856 | 0.2 | 45 0 55 | Br 43%, Rb 33%, Cu 21% |
| 81.4 | 122.9 | A (∥ b) | 0.0458 | 0.0 | 0 100 0 | Cu 53%, Br 22%, Rb 21% |
| 82.3 | 121.4 | B (⊥ b) | 11.3 | 2.7 | 56 0 44 | Cu 56%, Br 18% |
| 83.4 | 119.9 | A (∥ b) | 0.0091 | 0.0 | 0 100 0 | Rb 54%, Br 33% |
| 84.7 | 118.1 | B (⊥ b) | 4.05 | 1.0 | 50 0 50 | Br 48%, Rb 41% |
| 87.0 | 114.9 | A (∥ b) | 0 | 0.0 | 0 100 0 | Rb 60%, Br 35% |
| 87.8 | 113.9 | B (⊥ b) | 5.98 | 1.5 | 61 0 39 | Rb 62%, Br 35% |
| 89.7 | 111.5 | A (∥ b) | 0.0720 | 0.0 | 0 100 0 | Br 52%, Rb 47% |
| 90.7 | 110.2 | B (⊥ b) | 8.02 | 2.0 | 36 0 64 | Rb 65%, Br 33% |
| 93.0 | 107.5 | A (∥ b) | 2.70 | 0.7 | 0 100 0 | Rb 50%, Br 43% |
| 93.3 | 107.2 | B (⊥ b) | 24.3 | 5.9 | 84 0 16 | Rb 51%, Br 48% |
| 94.7 | 105.6 | B (⊥ b) | 22.0 | 5.4 | 86 0 14 | Br 50%, Rb 47% |
| 94.7 | 105.6 | A (∥ b) | 14.2 | 3.5 | 0 100 0 | Br 28%, Rb 27%, Cu 24% |
| 95.4 | 104.8 | A (∥ b) | 0.0202 | 0.0 | 0 100 0 | Br 53%, Rb 43% |
| 96.2 | 103.9 | B (⊥ b) | 14.1 | 3.4 | 60 0 40 | Br 50%, Rb 43% |
| 96.7 | 103.4 | B (⊥ b) | 4.20 | 1.0 | 32 0 68 | Br 52%, Rb 45% |
| 97.6 | 102.5 | A (∥ b) | 60.2 | 14.6 | 0 100 0 | Br 49%, Rb 45% |
| 98.0 | 102.1 | A (∥ b) | 0.124 | 0.0 | 0 100 0 | Rb 49%, Br 49% |
| 98.3 | 101.7 | A (∥ b) | 7.98 | 1.9 | 0 100 0 | Br 50%, Rb 47% |
| 98.4 | 101.6 | B (⊥ b) | 0.296 | 0.1 | 3 0 97 | Br 51%, Rb 48% |
| 99.6 | 100.4 | B (⊥ b) | 0.310 | 0.1 | 0 0 100 | Br 51%, Rb 47% |
| 99.6 | 100.4 | A (∥ b) | 0.0173 | 0.0 | 0 100 0 | Br 48%, Rb 47% |
| 100.2 | 99.8 | A (∥ b) | 0.0892 | 0.0 | 0 100 0 | Br 46%, Rb 42% |
| 100.7 | 99.3 | B (⊥ b) | 13.6 | 3.3 | 81 0 19 | Br 49%, Rb 40% |
| 100.9 | 99.2 | B (⊥ b) | 2.29 | 0.6 | 56 0 44 | Br 50%, Rb 47% |
| 101.2 | 98.9 | A (∥ b) | 0.119 | 0.0 | 0 100 0 | Rb 49%, Br 48% |
| 101.7 | 98.3 | A (∥ b) | 0.196 | 0.0 | 0 100 0 | Br 41%, Rb 35% |
| 102.0 | 98.0 | B (⊥ b) | 0.0345 | 0.0 | 15 0 85 | Rb 51%, Br 48% |
| 102.5 | 97.5 | A (∥ b) | 0.0173 | 0.0 | 0 100 0 | Rb 52%, Br 48% |
| 103.0 | 97.1 | B (⊥ b) | 0.0005 | 0.0 | 0 0 100 | Rb 53%, Br 47% |
| 103.4 | 96.8 | B (⊥ b) | 52.2 | 12.7 | 2 0 98 | Br 51%, Rb 44% |
| 103.9 | 96.2 | A (∥ b) | 0.947 | 0.2 | 0 100 0 | Br 32%, Rb 28%, Cu 24% |
| 107.1 | 93.4 | A (∥ b) | 0.249 | 0.1 | 0 100 0 | Rb 28%, Br 25%, Cu 24% |
| 107.6 | 92.9 | B (⊥ b) | 24.9 | 6.0 | 34 0 66 | Cu 35%, Rb 33%, Br 29% |
| 108.7 | 92.0 | A (∥ b) | 2.06 | 0.5 | 0 100 0 | Br 37%, Cu 26%, Rb 24% |
| 110.5 | 90.5 | B (⊥ b) | 14.0 | 3.4 | 0 0 100 | Rb 38%, Br 35%, Cu 24% |
| 114.2 | 87.5 | A (∥ b) | 8.87 | 2.2 | 0 100 0 | Cu 47%, Se 32% |
| 115.0 | 87.0 | B (⊥ b) | 0.698 | 0.2 | 100 0 0 | Cu 61%, Br 17% |
| 120.8 | 82.8 | A (∥ b) | 0.525 | 0.1 | 0 100 0 | Br 32%, Rb 31%, Cu 30% |
| 122.0 | 82.0 | A (∥ b) | 0.866 | 0.2 | 0 100 0 | Cu 73%, Se 19% |
| 124.0 | 80.6 | B (⊥ b) | 1.08 | 0.3 | 4 0 96 | Br 43%, Rb 41%, Cu 15% |
| 128.0 | 78.1 | B (⊥ b) | 3.12 | 0.8 | 100 0 0 | Cu 81% |
| 128.5 | 77.8 | A (∥ b) | 0.0013 | 0.0 | 0 100 0 | Br 40%, Rb 39%, Cu 19% |
| 134.3 | 74.5 | B (⊥ b) | 0.517 | 0.1 | 62 0 38 | Cu 63%, Se 26% |
| 135.7 | 73.7 | A (∥ b) | 0.197 | 0.0 | 0 100 0 | Cu 46%, Br 20%, Se 19% |
| 142.4 | 70.2 | B (⊥ b) | 2.68 | 0.7 | 29 0 71 | Cu 55%, Br 32% |
| 151.0 | 66.2 | A (∥ b) | 0 | 0.0 | 0 100 0 | Cu 93% |
| 161.3 | 62.0 | A (∥ b) | 0.0794 | 0.0 | 0 100 0 | Se 72%, Cu 25%; stretches Cu–Se |
| 164.9 | 60.6 | B (⊥ b) | 0.340 | 0.1 | 10 0 90 | Se 72%, Cu 26% |
| 180.2 | 55.5 | B (⊥ b) | 10.5 | 2.6 | 100 0 0 | Se 68%, Cu 32%; stretches Cu–Se |
| 184.9 | 54.1 | B (⊥ b) | 4.30 | 1.0 | 78 0 22 | Se 65%, Cu 31%; stretches Cu–Se |
| 188.1 | 53.2 | B (⊥ b) | 2.25 | 0.5 | 99 0 1 | Cu 65%, Se 34%; stretches Cu–Se |
| 192.4 | 52.0 | A (∥ b) | 0.432 | 0.1 | 0 100 0 | Cu 61%, Br 25% |
| 200.6 | 49.8 | B (⊥ b) | 10.1 | 2.5 | 0 0 100 | Cu 80% |
| 216.6 | 46.2 | A (∥ b) | 0.354 | 0.1 | 0 100 0 | Se 92%; stretches Cu–Se |
| 222.7 | 44.9 | A (∥ b) | 1.29 | 0.3 | 0 100 0 | Cu 68%, Se 31%; stretches Cu–Se |
| 246.2 | 40.6 | A (∥ b) | 9.70 | 2.4 | 0 100 0 | Cu 76%, Se 24%; stretches Cu–Se |
| 256.9 | 38.9 | B (⊥ b) | 28.2 | 6.9 | 99 0 1 | Cu 69%, Se 31%; stretches Cu–Se |
| 257.1 | 38.9 | A (∥ b) | 6.42 | 1.6 | 0 100 0 | Cu 72%, Se 28%; stretches Cu–Se |
| 273.3 | 36.6 | B (⊥ b) | 0.752 | 0.2 | 98 0 2 | Cu 62%, Se 38%; stretches Cu–Se |
| 297.8 | 33.6 | B (⊥ b) | 3.78 | 0.9 | 59 0 41 | Cu 66%, Se 34%; stretches Cu–Se |
| 303.1 | 33.0 | A (∥ b) | 4.33 | 1.1 | 0 100 0 | Cu 65%, Se 35%; stretches Cu–Se |

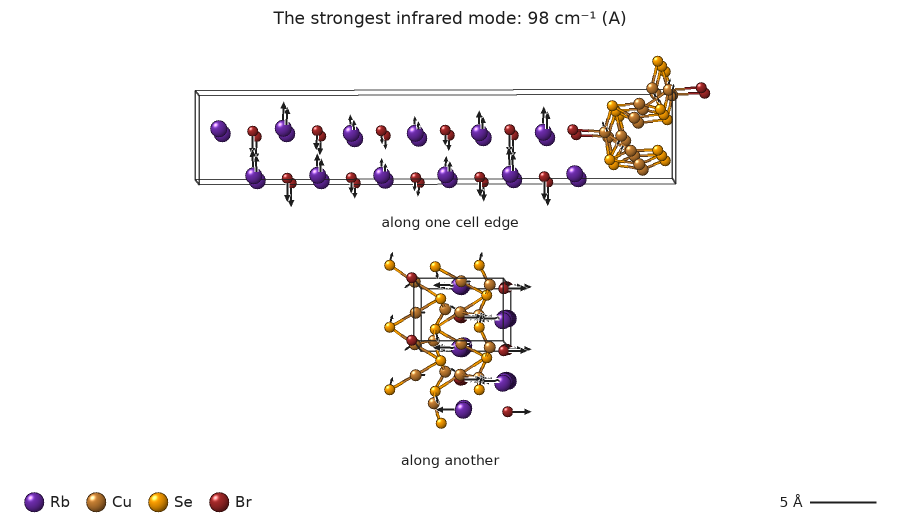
The strongest infrared mode of polymorph S1 of Rb3Cu2SeBr3, at 98 cm⁻¹ (A). Its kinetic energy and motion: Br 49%, Rb 45%. The arrows give the atoms' displacements, much enlarged and seen along two edges of the cell. Those under 15% of the largest are left out.

## The spectrum

A line's oscillator tensor is S(αβ) = 4π(e²/4πε₀) p(α) p(β)/V, with e²/4πε₀ = 14.400 eV Å and V = 1180.72 Å³, times 521.47² to put it in cm⁻². With ε∞, from the permittivity's run, in the last row:

| cm⁻¹ | S xx | yy | zz | yz | xz | xy |
| --- | --- | --- | --- | --- | --- | --- |
| 9.3 | 0 | 0 | 0 | 0 | 0 | 0 |
| 12.1 | 3 | 0 | 1 | 0 | 2 | 0 |
| 15.0 | 8 | 0 | 2 | 0 | 4 | 0 |
| 15.4 | 0 | 0 | 0 | 0 | 0 | 0 |
| 20.1 | 0 | 4 | 0 | 0 | 0 | 0 |
| 22.7 | 24 | 0 | 5 | 0 | 11 | 0 |
| 23.3 | 0 | 0 | 2 | 0 | 0 | 0 |
| 25.4 | 0 | 1 | 0 | 0 | 0 | 0 |
| 28.6 | 24 | 0 | 8 | 0 | 14 | 0 |
| 29.2 | 0 | 4 | 0 | 0 | 0 | 0 |
| 30.9 | 0 | 0 | 0 | 0 | 0 | 0 |
| 31.4 | 0 | 0 | 0 | 0 | 0 | 0 |
| 35.3 | 24 | 0 | 1 | 0 | 4 | 0 |
| 35.5 | 0 | 0 | 0 | 0 | 0 | 0 |
| 35.7 | 0 | 4 | 0 | 0 | 0 | 0 |
| 39.9 | 0 | 19 | 0 | 0 | 0 | 0 |
| 42.5 | 221 | 0 | 1 | 0 | -12 | 0 |
| 42.5 | 0 | 44 | 0 | 0 | 0 | 0 |
| 43.2 | 1 | 0 | 14 | 0 | 4 | 0 |
| 45.5 | 0 | 0 | 5 | 0 | 1 | 0 |
| 45.9 | 0 | 77 | 0 | 0 | 0 | 0 |
| 48.7 | 289 | 0 | 5 | 0 | -38 | 0 |
| 49.6 | 222 | 0 | 5 | 0 | 33 | 0 |
| 51.1 | 0 | 70 | 0 | 0 | 0 | 0 |
| 51.8 | 0 | 0 | 5 | 0 | 0 | 0 |
| 52.9 | 373 | 0 | 4 | 0 | 37 | 0 |
| 54.2 | 0 | 0 | 0 | 0 | 0 | 0 |
| 54.8 | 0 | 67 | 0 | 0 | 0 | 0 |
| 56.4 | 10 | 0 | 0 | 0 | 0 | 0 |
| 56.8 | 0 | 5 | 0 | 0 | 0 | 0 |
| 57.9 | 0 | 14 | 0 | 0 | 0 | 0 |
| 60.5 | 0 | 10 | 0 | 0 | 0 | 0 |
| 60.8 | 302 | 0 | 56 | 0 | 130 | 0 |
| 61.7 | 0 | 13 | 0 | 0 | 0 | 0 |
| 66.4 | 0 | 0 | 2 | 0 | 0 | 0 |
| 69.2 | 24 | 0 | 31 | 0 | -27 | 0 |
| 69.8 | 0 | 1 | 0 | 0 | 0 | 0 |
| 72.5 | 143 | 0 | 107 | 0 | 123 | 0 |
| 73.5 | 325 | 0 | 34 | 0 | 106 | 0 |
| 73.8 | 0 | 5 | 0 | 0 | 0 | 0 |
| 77.3 | 0 | 14 | 0 | 0 | 0 | 0 |
| 78.4 | 89 | 0 | 360 | 0 | -179 | 0 |
| 78.9 | 0 | 11 | 0 | 0 | 0 | 0 |
| 79.7 | 65 | 0 | 81 | 0 | 73 | 0 |
| 81.4 | 0 | 8 | 0 | 0 | 0 | 0 |
| 82.3 | 1085 | 0 | 842 | 0 | 956 | 0 |
| 83.4 | 0 | 2 | 0 | 0 | 0 | 0 |
| 84.7 | 343 | 0 | 349 | 0 | 346 | 0 |
| 87.0 | 0 | 0 | 0 | 0 | 0 | 0 |
| 87.8 | 625 | 0 | 397 | 0 | -498 | 0 |
| 89.7 | 0 | 12 | 0 | 0 | 0 | 0 |
| 90.7 | 495 | 0 | 877 | 0 | 659 | 0 |
| 93.0 | 0 | 462 | 0 | 0 | 0 | 0 |
| 93.3 | 3517 | 0 | 646 | 0 | 1507 | 0 |
| 94.7 | 3219 | 0 | 544 | 0 | -1323 | 0 |
| 94.7 | 0 | 2428 | 0 | 0 | 0 | 0 |
| 95.4 | 0 | 3 | 0 | 0 | 0 | 0 |
| 96.2 | 1444 | 0 | 966 | 0 | -1181 | 0 |
| 96.7 | 229 | 0 | 490 | 0 | -335 | 0 |
| 97.6 | 0 | 10293 | 0 | 0 | 0 | 0 |
| 98.0 | 0 | 21 | 0 | 0 | 0 | 0 |
| 98.3 | 0 | 1365 | 0 | 0 | 0 | 0 |
| 98.4 | 1 | 0 | 49 | 0 | -9 | 0 |
| 99.6 | 0 | 0 | 53 | 0 | 4 | 0 |
| 99.6 | 0 | 3 | 0 | 0 | 0 | 0 |
| 100.2 | 0 | 15 | 0 | 0 | 0 | 0 |
| 100.7 | 1884 | 0 | 438 | 0 | -908 | 0 |
| 100.9 | 220 | 0 | 172 | 0 | -195 | 0 |
| 101.2 | 0 | 20 | 0 | 0 | 0 | 0 |
| 101.7 | 0 | 34 | 0 | 0 | 0 | 0 |
| 102.0 | 1 | 0 | 5 | 0 | -2 | 0 |
| 102.5 | 0 | 3 | 0 | 0 | 0 | 0 |
| 103.0 | 0 | 0 | 0 | 0 | 0 | 0 |
| 103.4 | 184 | 0 | 8746 | 0 | -1267 | 0 |
| 103.9 | 0 | 162 | 0 | 0 | 0 | 0 |
| 107.1 | 0 | 43 | 0 | 0 | 0 | 0 |
| 107.6 | 1439 | 0 | 2813 | 0 | 2012 | 0 |
| 108.7 | 0 | 352 | 0 | 0 | 0 | 0 |
| 110.5 | 6 | 0 | 2389 | 0 | -124 | 0 |
| 114.2 | 0 | 1516 | 0 | 0 | 0 | 0 |
| 115.0 | 119 | 0 | 1 | 0 | -8 | 0 |
| 120.8 | 0 | 90 | 0 | 0 | 0 | 0 |
| 122.0 | 0 | 148 | 0 | 0 | 0 | 0 |
| 124.0 | 8 | 0 | 178 | 0 | 37 | 0 |
| 128.0 | 533 | 0 | 0 | 0 | 7 | 0 |
| 128.5 | 0 | 0 | 0 | 0 | 0 | 0 |
| 134.3 | 54 | 0 | 34 | 0 | -43 | 0 |
| 135.7 | 0 | 34 | 0 | 0 | 0 | 0 |
| 142.4 | 132 | 0 | 326 | 0 | -208 | 0 |
| 151.0 | 0 | 0 | 0 | 0 | 0 | 0 |
| 161.3 | 0 | 14 | 0 | 0 | 0 | 0 |
| 164.9 | 6 | 0 | 53 | 0 | -17 | 0 |
| 180.2 | 1799 | 0 | 4 | 0 | -82 | 0 |
| 184.9 | 576 | 0 | 160 | 0 | 304 | 0 |
| 188.1 | 380 | 0 | 4 | 0 | -37 | 0 |
| 192.4 | 0 | 74 | 0 | 0 | 0 | 0 |
| 200.6 | 2 | 0 | 1732 | 0 | -57 | 0 |
| 216.6 | 0 | 61 | 0 | 0 | 0 | 0 |
| 222.7 | 0 | 221 | 0 | 0 | 0 | 0 |
| 246.2 | 0 | 1658 | 0 | 0 | 0 | 0 |
| 256.9 | 4796 | 0 | 29 | 0 | -374 | 0 |
| 257.1 | 0 | 1097 | 0 | 0 | 0 | 0 |
| 273.3 | 126 | 0 | 2 | 0 | -17 | 0 |
| 297.8 | 382 | 0 | 264 | 0 | 318 | 0 |
| 303.1 | 0 | 741 | 0 | 0 | 0 | 0 |
| ε∞ | 4.322 | 3.819 | 2.870 | 0.000 | -0.012 | 0.000 |

Each line is a damped oscillator, which adds S/(ω₀² − ω² − iγω) to ε∞. A harmonic calculation gives no γ, so for drawing and tabulating the curves it is set to 3 cm⁻¹ plus 2% of ω₀, which is a setting and not a result. The peaks' heights rest on that, and their areas don't. With the complex index N = √ε, the reflectivity at normal incidence is |(N − 1)/(N + 1)|² and the absorption coefficient is 4πω Im N, with ω in cm⁻¹. Where a line is strong enough for its longitudinal frequency to lie well above it compared with the damping, the real part of the permittivity along its polarisation is negative over much of the range between the two, so light of that polarisation is strongly reflected there (a reststrahlen band), with a peak reflectivity that depends on the assumed damping. The permittivity has off-diagonal entries, which mix the polarisations, so these curves from its diagonal are approximate.

| cm⁻¹ | ε xx (real, imaginary) | ε yy (real, imaginary) | ε zz (real, imaginary) | Reflectivity along x, y, z (%) | Mean absorption (cm⁻¹) |
| --- | --- | --- | --- | --- | --- |
| 4 | 7.02, 0.01 | 5.79, 0.01 | 5.09, 0.01 | 20.4 17.0 14.9 | 0.0925 |
| 8 | 7.07, 0.04 | 5.80, 0.02 | 5.11, 0.02 | 20.5 17.1 14.9 | 0.511 |
| 12 | 7.11, 0.16 | 5.82, 0.02 | 5.13, 0.06 | 20.7 17.1 15.0 | 2.35 |
| 16 | 7.04, 0.18 | 5.86, 0.03 | 5.12, 0.06 | 20.5 17.2 15.0 | 3.54 |
| 20 | 7.23, 0.17 | 5.88, 0.09 | 5.19, 0.06 | 21.0 17.3 15.2 | 5.19 |
| 24 | 7.11, 0.30 | 5.92, 0.06 | 5.17, 0.10 | 20.7 17.4 15.2 | 9.19 |
| 28 | 7.32, 0.36 | 5.99, 0.08 | 5.24, 0.13 | 21.2 17.6 15.4 | 12.9 |
| 32 | 7.45, 0.25 | 6.07, 0.08 | 5.27, 0.07 | 21.5 17.9 15.5 | 10.5 |
| 36 | 7.71, 0.43 | 6.21, 0.15 | 5.38, 0.07 | 22.2 18.3 15.8 | 18.7 |
| 40 | 8.36, 0.79 | 6.36, 0.34 | 5.51, 0.10 | 23.8 18.7 16.2 | 37.8 |
| 44 | 7.68, 1.38 | 6.29, 0.52 | 5.58, 0.18 | 22.5 18.6 16.4 | 71.9 |
| 48 | 8.45, 2.59 | 6.15, 0.44 | 5.71, 0.17 | 25.2 18.2 16.8 | 114 |
| 52 | 6.67, 2.59 | 6.19, 0.54 | 5.86, 0.19 | 21.6 18.3 17.3 | 140 |
| 56 | 6.26, 1.13 | 6.18, 0.47 | 6.10, 0.20 | 18.9 18.3 18.0 | 84.1 |
| 60 | 7.09, 1.51 | 6.42, 0.31 | 6.38, 0.40 | 21.3 18.9 18.8 | 106 |
| 64 | 6.91, 0.79 | 6.69, 0.25 | 6.59, 0.35 | 20.3 19.6 19.3 | 71.3 |
| 68 | 7.95, 0.78 | 7.08, 0.26 | 7.15, 0.52 | 22.8 20.6 20.8 | 81.3 |
| 72 | 8.77, 1.75 | 7.55, 0.34 | 7.69, 0.98 | 25.1 21.8 22.3 | 161 |
| 76 | 8.74, 1.66 | 8.15, 0.50 | 8.45, 1.42 | 25.0 23.2 24.2 | 194 |
| 80 | 10.32, 2.91 | 8.95, 0.73 | 8.70, 2.82 | 28.8 25.0 25.9 | 350 |
| 84 | 9.24, 4.49 | 10.28, 1.16 | 7.74, 3.65 | 28.7 27.7 25.2 | 542 |
| 88 | 10.85, 5.48 | 12.63, 2.39 | 8.73, 3.81 | 32.0 32.0 27.1 | 653 |
| 92 | 12.29, 12.20 | 16.64, 7.24 | 9.05, 5.57 | 40.8 39.3 29.9 | 1288 |
| 96 | -0.88, 13.72 | 13.32, 21.40 | 8.51, 7.56 | 48.8 49.8 32.5 | 2550 |
| 100 | -1.01, 7.66 | -9.15, 14.14 | 10.77, 9.77 | 40.9 64.0 37.2 | 2961 |
| 104 | -1.27, 4.04 | -4.53, 4.30 | 0.04, 18.96 | 36.5 59.3 52.8 | 3074 |
| 108 | -0.83, 3.76 | -1.38, 2.66 | -4.51, 11.36 | 32.7 37.9 54.2 | 2670 |
| 112 | -0.21, 1.42 | 0.24, 2.61 | -6.77, 5.94 | 21.8 20.4 65.1 | 2256 |
| 116 | 0.86, 0.84 | -0.96, 2.40 | -4.15, 2.02 | 4.1 33.1 70.7 | 1866 |
| 120 | 1.67, 0.53 | 0.00, 1.10 | -2.20, 1.08 | 2.5 17.2 66.0 | 1241 |
| 124 | 2.34, 0.56 | 0.52, 0.65 | -1.18, 0.88 | 5.0 5.4 52.8 | 897 |
| 128 | 2.37, 0.99 | 1.12, 0.36 | -0.52, 0.52 | 6.3 0.8 45.5 | 683 |
| 132 | 2.36, 0.47 | 1.56, 0.26 | 0.09, 0.38 | 4.9 1.5 17.5 | 356 |
| 136 | 2.67, 0.30 | 1.86, 0.22 | 0.52, 0.34 | 6.0 2.5 3.6 | 228 |
| 140 | 2.96, 0.27 | 2.09, 0.15 | 0.89, 0.43 | 7.1 3.4 1.3 | 208 |
| 144 | 3.04, 0.25 | 2.29, 0.12 | 0.80, 0.46 | 7.4 4.2 1.7 | 216 |
| 148 | 3.23, 0.15 | 2.46, 0.10 | 1.03, 0.21 | 8.1 4.9 0.3 | 110 |
| 152 | 3.41, 0.12 | 2.60, 0.08 | 1.26, 0.15 | 8.9 5.5 0.4 | 77.9 |
| 156 | 3.57, 0.11 | 2.72, 0.07 | 1.45, 0.12 | 9.5 6.0 0.9 | 65.7 |
| 160 | 3.72, 0.11 | 2.82, 0.07 | 1.61, 0.11 | 10.1 6.4 1.5 | 63.7 |
| 164 | 3.88, 0.14 | 2.90, 0.06 | 1.74, 0.13 | 10.7 6.8 1.9 | 70.8 |
| 168 | 4.06, 0.18 | 2.98, 0.05 | 1.82, 0.11 | 11.4 7.1 2.2 | 69.3 |
| 172 | 4.31, 0.30 | 3.05, 0.05 | 1.94, 0.09 | 12.3 7.4 2.7 | 83.9 |
| 176 | 4.64, 0.70 | 3.12, 0.04 | 2.06, 0.09 | 13.7 7.7 3.2 | 152 |
| 180 | 4.14, 1.74 | 3.18, 0.04 | 2.18, 0.12 | 13.8 7.9 3.7 | 356 |
| 184 | 3.30, 1.24 | 3.24, 0.04 | 2.26, 0.21 | 10.1 8.2 4.1 | 323 |
| 188 | 3.07, 0.81 | 3.30, 0.06 | 2.29, 0.19 | 8.3 8.4 4.2 | 243 |
| 192 | 3.16, 0.35 | 3.32, 0.09 | 2.46, 0.23 | 8.0 8.5 5.0 | 158 |
| 196 | 3.39, 0.18 | 3.34, 0.06 | 2.69, 0.49 | 8.8 8.6 6.3 | 176 |
| 200 | 3.54, 0.12 | 3.39, 0.04 | 2.34, 1.23 | 9.4 8.8 7.2 | 362 |
| 204 | 3.66, 0.09 | 3.44, 0.04 | 1.57, 0.66 | 9.8 9.0 2.7 | 249 |
| 208 | 3.75, 0.07 | 3.49, 0.05 | 1.75, 0.25 | 10.2 9.2 2.1 | 108 |
| 212 | 3.83, 0.06 | 3.55, 0.06 | 1.91, 0.13 | 10.5 9.4 2.6 | 69.7 |
| 216 | 3.91, 0.06 | 3.59, 0.10 | 2.02, 0.08 | 10.8 9.6 3.1 | 63.7 |
| 220 | 3.98, 0.06 | 3.62, 0.15 | 2.10, 0.06 | 11.0 9.7 3.4 | 67.3 |
| 224 | 4.04, 0.06 | 3.57, 0.17 | 2.17, 0.04 | 11.3 9.5 3.6 | 71.4 |
| 228 | 4.12, 0.07 | 3.61, 0.11 | 2.22, 0.04 | 11.5 9.6 3.9 | 54.8 |
| 232 | 4.20, 0.08 | 3.70, 0.11 | 2.26, 0.03 | 11.8 10.0 4.0 | 56.0 |
| 236 | 4.29, 0.10 | 3.81, 0.15 | 2.30, 0.03 | 12.2 10.4 4.2 | 71.9 |
| 240 | 4.41, 0.14 | 3.96, 0.29 | 2.33, 0.02 | 12.6 11.0 4.3 | 116 |
| 244 | 4.57, 0.23 | 3.98, 0.72 | 2.36, 0.02 | 13.2 11.5 4.5 | 243 |
| 248 | 4.80, 0.42 | 3.37, 0.80 | 2.38, 0.02 | 14.0 9.4 4.6 | 331 |
| 252 | 5.08, 0.96 | 3.37, 0.49 | 2.41, 0.02 | 15.4 9.0 4.7 | 372 |
| 256 | 4.44, 2.21 | 3.36, 0.62 | 2.43, 0.03 | 15.8 9.1 4.8 | 739 |
| 260 | 2.88, 1.45 | 3.07, 0.42 | 2.44, 0.02 | 9.5 7.7 4.8 | 591 |
| 264 | 3.03, 0.58 | 3.15, 0.19 | 2.46, 0.02 | 7.7 7.8 4.9 | 248 |
| 268 | 3.30, 0.30 | 3.25, 0.10 | 2.48, 0.02 | 8.5 8.2 5.0 | 131 |
| 272 | 3.47, 0.22 | 3.33, 0.07 | 2.50, 0.02 | 9.1 8.5 5.1 | 93.1 |
| 276 | 3.55, 0.15 | 3.38, 0.05 | 2.51, 0.01 | 9.4 8.7 5.1 | 68.0 |
| 280 | 3.64, 0.10 | 3.43, 0.04 | 2.53, 0.02 | 9.8 8.9 5.2 | 50.2 |
| 284 | 3.72, 0.08 | 3.47, 0.04 | 2.55, 0.02 | 10.1 9.1 5.3 | 44.0 |
| 288 | 3.79, 0.07 | 3.51, 0.04 | 2.57, 0.03 | 10.3 9.2 5.4 | 46.7 |
| 292 | 3.85, 0.09 | 3.55, 0.06 | 2.59, 0.04 | 10.6 9.4 5.5 | 64.6 |
| 296 | 3.87, 0.16 | 3.60, 0.09 | 2.59, 0.09 | 10.6 9.6 5.5 | 116 |
| 300 | 3.79, 0.14 | 3.62, 0.20 | 2.53, 0.09 | 10.4 9.7 5.2 | 145 |
| 304 | 3.81, 0.07 | 3.46, 0.27 | 2.53, 0.04 | 10.4 9.1 5.2 | 132 |
| 308 | 3.85, 0.04 | 3.39, 0.13 | 2.55, 0.02 | 10.5 8.8 5.3 | 70.3 |
| 312 | 3.88, 0.03 | 3.43, 0.07 | 2.57, 0.01 | 10.7 8.9 5.4 | 39.1 |
| 316 | 3.91, 0.02 | 3.46, 0.04 | 2.58, 0.01 | 10.8 9.1 5.4 | 26.2 |
| 320 | 3.93, 0.02 | 3.49, 0.03 | 2.59, 0.01 | 10.9 9.2 5.5 | 19.8 |
| 324 | 3.95, 0.02 | 3.51, 0.02 | 2.60, 0.01 | 10.9 9.2 5.5 | 16.1 |
| 328 | 3.97, 0.01 | 3.53, 0.02 | 2.61, 0.01 | 11.0 9.3 5.5 | 13.6 |
| 332 | 3.98, 0.01 | 3.54, 0.01 | 2.62, 0.01 | 11.0 9.4 5.6 | 11.9 |
| 336 | 4.00, 0.01 | 3.56, 0.01 | 2.63, 0.01 | 11.1 9.4 5.6 | 10.7 |
| 340 | 4.01, 0.01 | 3.57, 0.01 | 2.63, 0.01 | 11.1 9.5 5.6 | 9.66 |
| 344 | 4.02, 0.01 | 3.58, 0.01 | 2.64, 0.00 | 11.2 9.5 5.7 | 8.86 |
| 348 | 4.03, 0.01 | 3.59, 0.01 | 2.65, 0.00 | 11.2 9.5 5.7 | 8.19 |
| 352 | 4.04, 0.01 | 3.59, 0.01 | 2.65, 0.00 | 11.3 9.6 5.7 | 7.63 |

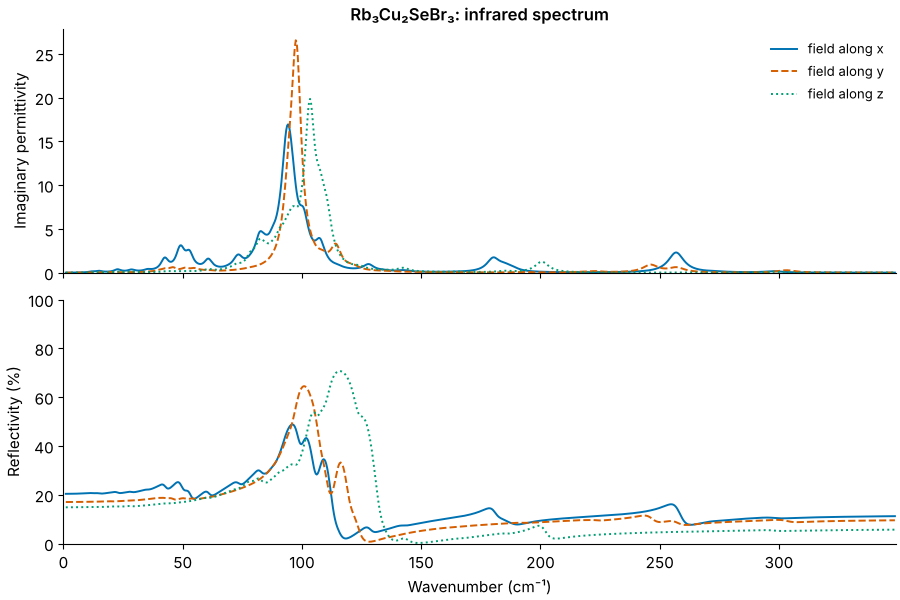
The imaginary permittivity (top) and the reflectivity at normal incidence (bottom) of polymorph S1 of Rb3Cu2SeBr3, for light polarised along each Cartesian axis. Each line has an assumed width of 3 cm⁻¹ plus 2% of its frequency.

Without damping, the widest bands of negative permittivity are 108–113 cm⁻¹ along x; 99–108 cm⁻¹ along y; 111–123 cm⁻¹ along z. Any weak mode's break ends a band here, so a band taken past such breaks can be much wider.

## Error bars

The whole strength is 411 ± 2 km/mol per formula unit. Worked out again, it changes by 1.1 with the Born charges raised by the program's estimate of their error.

The error bars are numerical, and rounded up. They leave out the functional's own error, which is usually the larger, and all effects of temperature.

## Limits

Widths are assumed. Overtones, combinations, free carriers and the shifts that a powder's grains cause are left out.
